# Powder patterns and thermal motion: NaFeCuO2, polymorph S10

DFT here is VASP in r²SCAN+rVV10.

The nominal charges in NaFeCuO2 are Na +1, Fe +2, Cu +1 and O -2.

The phonons here are calculated in the learned interatomic potential that was used for the structure search.

A powder pattern is how a laboratory would recognise the phase. The lines' places follow from the cell by Bragg's law, λ = 2d sin θ, and their strengths from the structure factor F = Σ f·exp(−2π² g·U·g)·exp(2πi g·r), summed over the atoms. Here g is the reciprocal vector of length 1/d, r an atom's place, U its tensor of mean square displacements, and f its scattering strength. For X-rays f starts at the atomic number and falls with sin θ/λ, and for neutrons it's a fixed length, which doesn't grow with the atomic number. Both come from standard tables for neutral, natural atoms. The wavelength is set to λ = 1.5406 Å (copper Kα₁) throughout.

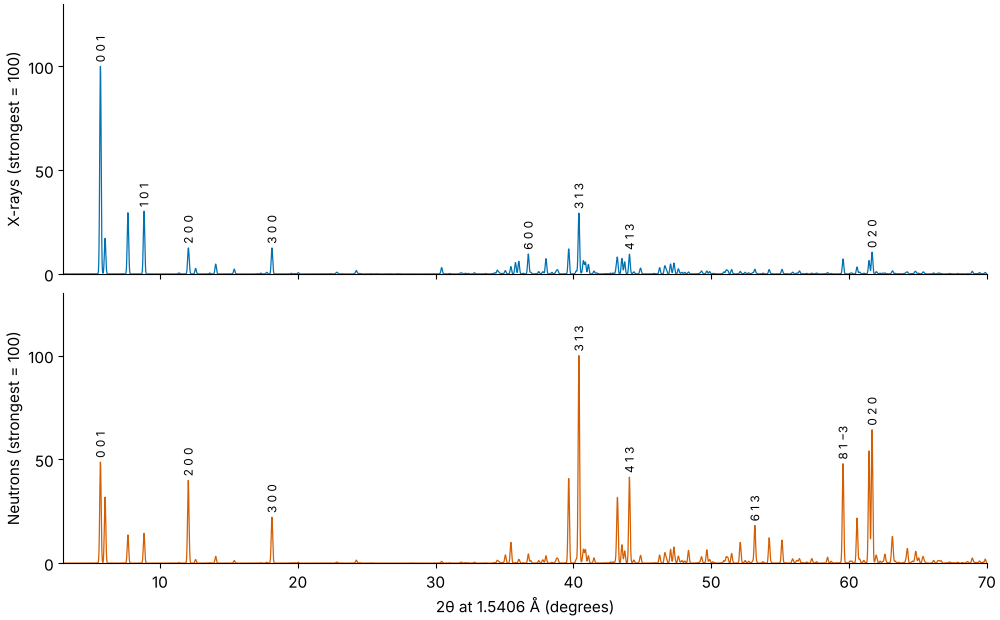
The calculated powder pattern of S10, for X-rays (top) and neutrons (bottom). Lines are given a full width of 0.12°, and some strong peaks are labelled, in the conventional cell of S10, by the reflection that adds the most at their top.

## Polymorph S10

DFT's static cell, in Pm, has a = 14.816, b = 3.006 and c = 15.688 Å, with α = 90.0°, β = 98.1° and γ = 90.0°. No thermal expansion could be calculated for it, so that cell is used, and a warm sample's lines would shift.

Its harmonic phonons in the learned potential aren't all real as interpolated, so no thermal factors are applied, and the lines at high angles are too strong.

### The strongest X-ray line, worked through

For 0 0 1, d = 15.5325 Å, so 2θ = 5.69° and sin θ/λ = 0.0322 per Å. Each element's sum is over its atoms in the calculated cell of 60, and holds their phases.

| Element | f (electrons) | Sum, real part | Imaginary part |
| --- | --- | --- | --- |
| O | 7.91 | −0.002 | −0.103 |
| Na | 10.81 | −3.026 | 1.243 |
| Fe | 25.70 | −0.032 | −0.064 |
| Cu | 28.76 | 6.624 | −1.399 |

Adding f times each sum gives |F| = 159.7 electrons. The line's strength is |F|² times the number of equivalent reflections, 2, times the Lorentz and polarisation factor (1 + cos²2θ)/(sin²θ·cos θ) = 810.2. Neutrons have the same form without the factor 1 + cos²2θ.

### Lines

From 2θ = 3.1° to 70°, 88 distinct reflections reach 1% of the strongest for X-rays or for neutrons. Reflections that overlap are listed apart.

| h k l | d (Å) | 2θ (°) | Equivalents | X-ray F (electrons) | X-ray strength (strongest = 100) | Neutron F (fm) | Neutron strength (strongest = 100) |
| --- | --- | --- | --- | --- | --- | --- | --- |
| 0 0 1 | 15.5325 | 5.69 | 2 | 159.7 | 100.0 | 40.5 | 48.7 |
| 1 0 0 | 14.6688 | 6.02 | 2 | 70.0 | 17.1 | 34.7 | 31.8 |
| 1 0 −1 | 11.5022 | 7.68 | 2 | 117.3 | 29.5 | 28.9 | 13.6 |
| 1 0 1 | 9.9870 | 8.85 | 2 | 136.9 | 30.3 | 34.2 | 14.4 |
| 2 0 0 | 7.3344 | 12.06 | 2 | 111.9 | 10.8 | 76.7 | 39.1 |
| 1 0 −2 | 7.3011 | 12.11 | 2 | 57.6 | 2.8 | 14.8 | 1.4 |
| 2 0 −1 | 7.0243 | 12.59 | 2 | 57.7 | 2.6 | 16.8 | 1.7 |
| 2 0 1 | 6.2991 | 14.05 | 2 | 86.6 | 4.7 | 25.8 | 3.3 |
| 2 0 −2 | 5.7511 | 15.39 | 2 | 66.6 | 2.3 | 17.3 | 1.2 |
| 3 0 0 | 4.8896 | 18.13 | 2 | 182.3 | 12.5 | 86.2 | 22.1 |
| 4 0 0 | 3.6672 | 24.25 | 2 | 88.9 | 1.6 | 29.1 | 1.4 |
| 5 0 0 | 2.9338 | 30.44 | 2 | 155.3 | 3.1 | 28.3 | 0.9 |
| 0 1 3 | 2.5993 | 34.48 | 4 | 95.7 | 1.8 | 27.8 | 1.3 |
| 2 0 −6 | 2.5565 | 35.07 | 2 | 110.3 | 1.1 | 63.5 | 3.4 |
| 1 1 3 | 2.5290 | 35.47 | 4 | 139.8 | 3.6 | 77.8 | 10.0 |
| 2 1 −3 | 2.5063 | 35.80 | 4 | 175.3 | 5.5 | 13.0 | 0.3 |
| 1 0 6 | 2.4902 | 36.04 | 2 | 259.4 | 5.9 | 44.8 | 1.6 |
| 6 0 0 | 2.4448 | 36.73 | 2 | 337.7 | 9.6 | 76.0 | 4.5 |
| 3 0 −6 | 2.4337 | 36.90 | 2 | 97.0 | 0.8 | 39.4 | 1.2 |
| 2 1 3 | 2.3973 | 37.49 | 4 | 84.1 | 1.1 | 28.4 | 1.2 |
| 3 1 −3 | 2.3654 | 38.01 | 4 | 207.3 | 6.7 | 43.9 | 2.8 |
| 2 1 −4 | 2.3203 | 38.78 | 4 | 98.4 | 1.5 | 35.3 | 1.7 |
| 1 1 4 | 2.3149 | 38.87 | 4 | 103.4 | 1.6 | 38.0 | 2.0 |
| 4 0 −6 | 2.2706 | 39.66 | 2 | 411.7 | 12.1 | 246.2 | 40.8 |
| 1 0 −7 | 2.2411 | 40.21 | 2 | 142.4 | 1.4 | 52.7 | 1.8 |
| 3 1 3 | 2.2308 | 40.40 | 4 | 462.9 | 29.3 | 277.1 | 100.0 |
| 3 1 −4 | 2.2138 | 40.72 | 4 | 200.6 | 5.4 | 65.7 | 5.5 |
| 2 0 −7 | 2.2118 | 40.76 | 2 | 126.1 | 1.1 | 43.8 | 1.2 |
| 2 1 4 | 2.2060 | 40.87 | 4 | 204.0 | 5.5 | 71.1 | 6.4 |
| 4 1 −3 | 2.1950 | 41.09 | 4 | 186.7 | 4.6 | 53.0 | 3.6 |
| 4 1 2 | 2.1744 | 41.50 | 4 | 103.2 | 1.4 | 45.3 | 2.5 |
| 7 0 0 | 2.0955 | 43.13 | 2 | 237.5 | 3.3 | 72.4 | 3.0 |
| 5 0 −6 | 2.0925 | 43.20 | 2 | 329.9 | 6.4 | 229.0 | 30.3 |
| 4 1 −4 | 2.0778 | 43.52 | 4 | 253.2 | 7.4 | 87.9 | 8.8 |
| 3 1 4 | 2.0688 | 43.72 | 4 | 223.1 | 5.7 | 68.9 | 5.4 |
| 4 1 3 | 2.0534 | 44.07 | 4 | 279.7 | 8.8 | 190.7 | 40.6 |
| 7 0 1 | 2.0391 | 44.39 | 2 | 136.3 | 1.0 | 52.1 | 1.5 |
| 2 1 5 | 2.0193 | 44.85 | 4 | 116.8 | 1.5 | 40.5 | 1.8 |
| 5 1 −3 | 2.0175 | 44.89 | 4 | 121.5 | 1.6 | 46.1 | 2.3 |
| 1 0 −8 | 1.9610 | 46.26 | 2 | 243.6 | 3.0 | 86.5 | 3.8 |
| 4 1 −5 | 1.9462 | 46.63 | 4 | 125.2 | 1.6 | 44.1 | 2.0 |
| 2 0 −8 | 1.9458 | 46.64 | 2 | 208.9 | 2.2 | 74.4 | 2.8 |
| 0 0 8 | 1.9416 | 46.75 | 2 | 194.6 | 1.9 | 68.1 | 2.3 |
| 5 1 −4 | 1.9298 | 47.05 | 4 | 222.2 | 4.8 | 81.6 | 6.6 |
| 4 1 4 | 1.9205 | 47.29 | 4 | 228.4 | 5.0 | 86.3 | 7.4 |
| 3 1 5 | 1.9081 | 47.62 | 4 | 159.7 | 2.4 | 58.2 | 3.3 |
| 3 0 −8 | 1.8984 | 47.88 | 2 | 129.1 | 0.8 | 49.5 | 1.2 |
| 5 1 3 | 1.8808 | 48.36 | 4 | 102.4 | 1.0 | 80.4 | 6.2 |
| 6 1 −3 | 1.8471 | 49.30 | 4 | 122.4 | 1.3 | 56.5 | 2.9 |
| 8 0 0 | 1.8336 | 49.68 | 2 | 182.6 | 1.4 | 118.9 | 6.4 |
| 5 1 −5 | 1.8268 | 49.88 | 4 | 110.5 | 1.0 | 41.9 | 1.6 |
| 8 0 1 | 1.7919 | 50.92 | 2 | 156.1 | 1.0 | 53.0 | 1.2 |
| 4 1 5 | 1.7864 | 51.09 | 4 | 148.5 | 1.8 | 56.4 | 2.8 |
| 6 1 −4 | 1.7825 | 51.21 | 4 | 139.9 | 1.6 | 54.0 | 2.5 |
| 5 1 4 | 1.7736 | 51.48 | 4 | 162.2 | 2.1 | 72.5 | 4.5 |
| 7 0 −6 | 1.7538 | 52.11 | 2 | 178.2 | 1.2 | 154.1 | 10.0 |
| 1 0 −9 | 1.7427 | 52.47 | 2 | 144.3 | 0.8 | 53.9 | 1.2 |
| 6 1 3 | 1.7213 | 53.17 | 4 | 173.0 | 2.2 | 149.0 | 18.1 |
| 7 1 −3 | 1.6907 | 54.21 | 4 | 170.9 | 2.1 | 124.1 | 12.2 |
| 6 0 6 | 1.6645 | 55.13 | 2 | 228.5 | 1.8 | 165.3 | 10.5 |
| 7 1 −4 | 1.6435 | 55.90 | 4 | 79.4 | 0.4 | 38.0 | 1.1 |
| 9 0 0 | 1.6299 | 56.41 | 2 | 203.0 | 1.3 | 68.0 | 1.7 |
| 8 0 −6 | 1.6066 | 57.30 | 2 | 99.8 | 0.3 | 75.2 | 2.0 |
| 7 1 3 | 1.5779 | 58.44 | 4 | 105.2 | 0.7 | 64.3 | 2.9 |
| 8 1 −3 | 1.5508 | 59.57 | 4 | 354.6 | 7.1 | 265.2 | 47.9 |
| 7 0 6 | 1.5272 | 60.58 | 2 | 346.9 | 3.3 | 255.5 | 21.6 |
| 5 0 8 | 1.5235 | 60.74 | 2 | 136.3 | 0.5 | 57.0 | 1.1 |
| 8 0 −7 | 1.5224 | 60.79 | 2 | 138.5 | 0.5 | 58.6 | 1.1 |
| 8 1 −4 | 1.5162 | 61.07 | 4 | 71.1 | 0.3 | 42.1 | 1.2 |
| 1 1 −9 | 1.5076 | 61.45 | 4 | 348.1 | 6.4 | 288.1 | 53.9 |
| 0 2 0 | 1.5028 | 61.67 | 2 | 578.8 | 8.8 | 388.8 | 48.8 |
| 2 1 −9 | 1.5027 | 61.67 | 4 | 176.5 | 1.6 | 154.4 | 15.4 |
| 0 1 9 | 1.4966 | 61.95 | 4 | 86.0 | 0.4 | 63.0 | 2.5 |
| 0 2 1 | 1.4958 | 61.99 | 4 | 105.7 | 0.6 | 40.5 | 1.1 |
| 3 1 −9 | 1.4826 | 62.61 | 4 | 91.0 | 0.4 | 81.4 | 4.2 |
| 2 2 0 | 1.4722 | 63.10 | 4 | 61.8 | 0.2 | 76.7 | 3.7 |
| 1 1 9 | 1.4709 | 63.16 | 4 | 162.0 | 1.3 | 130.5 | 10.6 |
| 10 0 0 | 1.4669 | 63.35 | 2 | 108.6 | 0.3 | 56.9 | 1.0 |
| 8 1 3 | 1.4509 | 64.14 | 4 | 110.0 | 0.6 | 49.8 | 1.5 |
| 4 1 −9 | 1.4488 | 64.24 | 4 | 138.0 | 0.9 | 106.0 | 6.8 |
| 8 0 −8 | 1.4378 | 64.79 | 2 | 187.3 | 0.8 | 78.0 | 1.8 |
| 3 2 0 | 1.4364 | 64.86 | 4 | 115.4 | 0.6 | 86.2 | 4.5 |
| 2 1 9 | 1.4326 | 65.05 | 4 | 85.0 | 0.3 | 65.2 | 2.5 |
| 9 1 −3 | 1.4269 | 65.34 | 4 | 55.9 | 0.1 | 43.9 | 1.1 |
| 6 0 8 | 1.4259 | 65.39 | 2 | 174.4 | 0.7 | 71.0 | 1.5 |
| 9 0 −7 | 1.4117 | 66.14 | 2 | 140.5 | 0.4 | 64.9 | 1.2 |
| 10 0 −6 | 1.3609 | 68.95 | 2 | 247.0 | 1.3 | 93.5 | 2.4 |
| 9 0 −8 | 1.3449 | 69.89 | 2 | 187.6 | 0.7 | 81.5 | 1.8 |

## Limits

Texture, absorption, anomalous scattering and diffuse scattering are left out. The peaks' angles have no error bar, since the learned potential's relaxed structure is too far from DFT's for their lines to be compared. No thermal factors or expansion could be calculated for S10, since too many of its interpolated phonons in the learned potential are imaginary. The neutron pattern is the nuclei's alone, with no magnetic lines. Fluorescence from Fe would raise the background at this wavelength (copper Kα₁).
